# The melt: density, structure, diffusion, conductivity and viscosity: Na3Hg2HN6O19, polymorph F1

The nominal charges in Na3Hg2HN6O19 are Na +1, Hg +2, H +1, N +5 and O -2.

Classical molecular dynamics of the melt in a learned interatomic potential, with diffusion from mean squared displacements and viscosity from the Green–Kubo relation. A melt has no memory of a polymorph, so this holds for the composition. The box holds 496 atoms for 41 ps, so the melt cannot part into two liquids or lose a gas as a real one might, and diffusion in so small a box is somewhat too slow. The nuclei are classical, and the potential has no explicit electrons.

A box of 496 atoms was melted at 954 K and drawn out into a cube. Copies were run at 1.05, 1.2 and 1.35 times 550 K, a working value that was set from the runs on polymorph F1 and is not a melting point. Each settled for 6 ps and was measured for 10 ps at zero pressure, and then ran for 25 ps at its mean volume with a weak thermostat. The time step was 0.8 fs.

A run is left out if it swelled to over 2.5 times the volume of the crystal at rest, as when something boils off, or if its volume drifted steadily by over 6% from the first three tenths of the measured stretch to the last three. So is any run hotter than one that swelled.

| T (K) | Volume over the crystal's | Drift (%) | Kept |
| --- | --- | --- | --- |
| 580 | 1.21 ± 0.01 | 0.0 | yes |
| 660 | 1.25 ± 0.01 | -0.8 | yes |
| 740 | 1.28 ± 0.01 | 1.1 | yes |

## Density and heat capacity

The enthalpy is measured from the crystal at rest, whose volume is 12.26 Å³ per atom. Errors are from five blocks, and are doubled, since a melt's blocks are correlated. The density is 1.66054 × 27.716/V, where 27.716 is the mean atomic mass.

| T set (K) | T found (K) | Enthalpy (meV/atom) | V (Å³/atom) | Density (g/cm³) |
| --- | --- | --- | --- | --- |
| 580 | 585 | 189.4 ± 2.8 | 14.89 ± 0.09 | 3.091 ± 0.019 |
| 660 | 673 | 216.6 ± 2.0 | 15.26 ± 0.06 | 3.016 ± 0.012 |
| 740 | 740 | 239.4 ± 1.2 | 15.70 ± 0.12 | 2.931 ± 0.022 |

A melt that is still settling, or boiling, shows a drift. These are successive tenths of each measured stretch, as the enthalpy and V.

| Tenth | 580 K | 660 K | 740 K |
| --- | --- | --- | --- |
| 1 | 189.6, 15.02 | 219.0, 15.23 | 240.3, 15.50 |
| 2 | 187.6, 14.85 | 221.5, 15.48 | 241.1, 15.50 |
| 3 | 185.0, 14.76 | 217.7, 15.40 | 240.3, 15.67 |
| 4 | 185.9, 14.65 | 212.5, 15.16 | 240.4, 15.96 |
| 5 | 190.5, 14.94 | 217.2, 15.19 | 240.9, 15.92 |
| 6 | 191.0, 14.99 | 216.6, 15.14 | 238.8, 15.51 |
| 7 | 188.0, 15.03 | 219.1, 15.29 | 238.4, 15.77 |
| 8 | 188.3, 14.85 | 213.5, 15.25 | 236.6, 15.56 |
| 9 | 193.3, 14.87 | 213.7, 15.35 | 237.0, 15.71 |
| 10 | 194.4, 14.92 | 215.4, 15.13 | 240.0, 15.92 |

A straight line's slope is Σ (T − T̄) y / Σ (T − T̄)², with the temperatures found, and its error is from the points' errors or their scatter, whichever is larger. With y = ln V the expansion is 4.11/12086 = 340 ± 62 × 10⁻⁶/K, and with y the enthalpy the heat capacity is 3893/12086 = 0.3221 meV/K per atom, or 3.74 ± 0.23 k.

## Structure

g(r) is the density of one element's atoms at a distance r from another's, over their mean density. It was gathered in steps of 0.05 Å, and is printed in steps of 0.1 Å from the first that isn't empty.

At 580 K:

| r (Å) | H–H | H–N | H–O | H–Na | H–Hg | N–N | N–O | N–Na | N–Hg | O–O | O–Na | O–Hg | Na–Na | Na–Hg | Hg–Hg |
| --- | --- | --- | --- | --- | --- | --- | --- | --- | --- | --- | --- | --- | --- | --- | --- |
| 0.85 | 0 | 0 | 0.23 | 0 | 0 | 0 | 0 | 0 | 0 | 0 | 0 | 0 | 0 | 0 | 0 |
| 0.95 | 0 | 0 | 15.08 | 0 | 0 | 0 | 0 | 0 | 0 | 0 | 0 | 0 | 0 | 0 | 0 |
| 1.05 | 0 | 0 | 4.92 | 0 | 0 | 0 | 0 | 0 | 0 | 0 | 0 | 0 | 0 | 0 | 0 |
| 1.15 | 0 | 0 | 0.04 | 0 | 0 | 0 | 3.30 | 0 | 0 | 0 | 0 | 0 | 0 | 0 | 0 |
| 1.25 | 0 | 0 | 0 | 0 | 0 | 0 | 28.03 | 0 | 0 | 0 | 0 | 0 | 0 | 0 | 0 |
| 1.35 | 0 | 0 | 0.01 | 0 | 0 | 0 | 5.28 | 0 | 0 | 0 | 0 | 0 | 0 | 0 | 0 |
| 1.45 | 0 | 0 | 0.04 | 0 | 0 | 0 | 0.16 | 0 | 0 | 0 | 0 | 0 | 0 | 0 | 0 |
| 1.55 | 0 | 0 | 0.19 | 0 | 0 | 0 | 0 | 0 | 0 | 0 | 0 | 0 | 0 | 0 | 0 |
| 1.65 | 0 | 0 | 0.29 | 0 | 0 | 0 | 0 | 0 | 0 | 0 | 0 | 0 | 0 | 0 | 0 |
| 1.75 | 0 | 0 | 0.47 | 0 | 0 | 0 | 0 | 0 | 0 | 0 | 0 | 0 | 0 | 0 | 0 |
| 1.85 | 0 | 0 | 0.66 | 0 | 0 | 0 | 0 | 0 | 0 | 0 | 0 | 0.04 | 0 | 0 | 0 |
| 1.95 | 0 | 0.03 | 0.65 | 0 | 0 | 0 | 0 | 0 | 0 | 0 | 0.03 | 0.95 | 0 | 0 | 0 |
| 2.05 | 0.17 | 0.01 | 0.65 | 0 | 0 | 0 | 0 | 0 | 0 | 0.50 | 0.29 | 2.48 | 0 | 0 | 0 |
| 2.15 | 0.16 | 0.19 | 0.65 | 0.03 | 0.23 | 0 | 0 | 0 | 0 | 4.97 | 1.22 | 2.74 | 0 | 0 | 0 |
| 2.25 | 0.14 | 0.23 | 0.63 | 0.05 | 1.36 | 0 | 0 | 0 | 0 | 2.21 | 2.40 | 2.48 | 0 | 0 | 0 |
| 2.35 | 0.26 | 0.49 | 0.66 | 0.15 | 5.97 | 0 | 0 | 0.01 | 0 | 0.08 | 3.11 | 2.08 | 0 | 0 | 0 |
| 2.45 | 0.48 | 0.98 | 0.67 | 0.33 | 11.44 | 0 | 0.02 | 0.04 | 0 | 0.06 | 3.07 | 1.88 | 0 | 0 | 0 |
| 2.55 | 0.22 | 0.88 | 0.69 | 0.47 | 11.92 | 0 | 0.05 | 0.28 | 0.03 | 0.19 | 2.61 | 1.73 | 0 | 0 | 0 |
| 2.65 | 0.42 | 1.12 | 0.83 | 0.71 | 9.85 | 0 | 0.11 | 0.84 | 0.66 | 0.39 | 1.96 | 1.72 | 0 | 0 | 0 |
| 2.75 | 0.29 | 1.07 | 0.82 | 0.67 | 5.84 | 0 | 0.20 | 1.88 | 2.14 | 0.62 | 1.45 | 1.62 | 0 | 0 | 0 |
| 2.85 | 0.09 | 1.08 | 0.85 | 1.06 | 3.10 | 0.01 | 0.30 | 2.49 | 3.93 | 0.81 | 1.14 | 1.42 | 0 | 0 | 0 |
| 2.95 | 0.33 | 1.21 | 0.82 | 0.73 | 1.70 | 0.05 | 0.40 | 2.93 | 3.68 | 1.02 | 0.98 | 1.19 | 0.02 | 0 | 0 |
| 3.05 | 0.31 | 1.13 | 0.90 | 0.76 | 0.75 | 0.14 | 0.48 | 2.93 | 2.74 | 1.11 | 0.84 | 0.99 | 0.02 | 0.01 | 0.04 |
| 3.15 | 0.29 | 1.29 | 0.94 | 0.58 | 0.46 | 0.23 | 0.55 | 3.01 | 2.10 | 1.16 | 0.70 | 0.84 | 0.12 | 0.04 | 0.07 |
| 3.25 | 0.41 | 1.08 | 0.90 | 0.54 | 0.48 | 0.35 | 0.65 | 2.91 | 1.84 | 1.13 | 0.66 | 0.70 | 0.24 | 0.10 | 0.19 |
| 3.35 | 0.72 | 0.96 | 0.98 | 0.61 | 0.42 | 0.46 | 0.80 | 2.71 | 1.41 | 1.13 | 0.65 | 0.65 | 0.36 | 0.19 | 0.58 |
| 3.45 | 0.67 | 1.09 | 1.03 | 0.76 | 0.37 | 0.68 | 0.94 | 2.42 | 1.37 | 1.08 | 0.65 | 0.56 | 0.61 | 0.33 | 1.28 |
| 3.55 | 0.29 | 1.08 | 1.11 | 0.62 | 0.42 | 0.83 | 1.05 | 1.77 | 1.11 | 1.03 | 0.69 | 0.54 | 0.83 | 0.49 | 2.01 |
| 3.65 | 0.71 | 0.99 | 1.18 | 0.71 | 0.31 | 1.01 | 1.17 | 1.35 | 0.98 | 1.01 | 0.71 | 0.51 | 1.02 | 0.62 | 2.30 |
| 3.75 | 0.36 | 1.08 | 1.19 | 0.64 | 0.30 | 1.12 | 1.30 | 1.02 | 0.94 | 0.97 | 0.79 | 0.58 | 1.11 | 0.71 | 2.31 |
| 3.85 | 0.39 | 1.01 | 1.32 | 0.64 | 0.48 | 1.21 | 1.39 | 0.83 | 0.85 | 0.94 | 0.87 | 0.72 | 1.34 | 0.96 | 1.85 |
| 3.95 | 0.61 | 1.09 | 1.34 | 0.76 | 0.55 | 1.38 | 1.45 | 0.72 | 0.73 | 0.96 | 1.01 | 1.06 | 1.41 | 1.00 | 1.15 |
| 4.05 | 0.36 | 1.03 | 1.18 | 0.70 | 0.58 | 1.30 | 1.44 | 0.70 | 0.76 | 0.98 | 1.21 | 1.25 | 1.58 | 1.13 | 0.98 |
| 4.15 | 0.89 | 1.22 | 1.23 | 0.70 | 0.58 | 1.29 | 1.40 | 0.65 | 0.73 | 0.97 | 1.26 | 1.24 | 1.44 | 1.17 | 0.79 |
| 4.25 | 0.97 | 1.22 | 1.30 | 0.82 | 0.52 | 1.35 | 1.35 | 0.59 | 0.66 | 0.97 | 1.28 | 1.12 | 1.52 | 1.26 | 0.82 |
| 4.35 | 0.88 | 1.19 | 1.24 | 0.72 | 0.55 | 1.40 | 1.27 | 0.51 | 0.70 | 1.00 | 1.26 | 1.05 | 1.47 | 1.25 | 0.77 |
| 4.45 | 1.07 | 1.30 | 1.24 | 0.75 | 0.79 | 1.42 | 1.23 | 0.57 | 0.72 | 1.02 | 1.12 | 1.03 | 1.47 | 1.23 | 0.79 |
| 4.55 | 1.55 | 1.34 | 1.22 | 0.76 | 0.76 | 1.43 | 1.15 | 0.63 | 0.71 | 1.07 | 1.05 | 0.96 | 1.49 | 1.26 | 0.69 |
| 4.65 | 1.25 | 1.43 | 1.08 | 0.85 | 0.67 | 1.48 | 1.12 | 0.63 | 0.80 | 1.10 | 0.96 | 1.00 | 1.47 | 1.30 | 0.84 |
| 4.75 | 1.23 | 1.28 | 1.11 | 0.91 | 0.94 | 1.50 | 1.11 | 0.67 | 0.82 | 1.12 | 0.89 | 0.97 | 1.21 | 1.27 | 0.86 |
| 4.85 | 1.33 | 1.37 | 1.02 | 0.88 | 0.80 | 1.54 | 1.06 | 0.65 | 0.85 | 1.15 | 0.87 | 0.98 | 1.33 | 1.20 | 0.85 |
| 4.95 | 1.19 | 1.31 | 0.97 | 0.87 | 0.85 | 1.42 | 1.02 | 0.68 | 0.89 | 1.14 | 0.85 | 0.99 | 1.33 | 1.31 | 0.87 |
| 5.05 | 1.09 | 1.31 | 0.93 | 0.90 | 0.86 | 1.36 | 1.00 | 0.72 | 0.89 | 1.12 | 0.88 | 0.99 | 1.15 | 1.31 | 0.89 |
| 5.15 | 0.99 | 1.22 | 0.90 | 0.97 | 0.88 | 1.34 | 0.96 | 0.77 | 0.96 | 1.09 | 0.87 | 1.00 | 1.04 | 1.35 | 0.84 |
| 5.25 | 0.66 | 1.12 | 0.95 | 1.09 | 0.92 | 1.23 | 0.96 | 0.78 | 0.94 | 1.06 | 0.87 | 0.97 | 1.09 | 1.18 | 0.78 |
| 5.35 | 0.71 | 1.05 | 0.90 | 0.98 | 0.98 | 1.16 | 0.98 | 0.76 | 0.99 | 1.01 | 0.92 | 1.00 | 1.02 | 1.20 | 0.88 |
| 5.45 | 0.81 | 0.94 | 0.92 | 1.05 | 1.09 | 1.01 | 0.98 | 0.83 | 0.99 | 0.98 | 0.90 | 0.98 | 1.03 | 1.17 | 0.91 |
| 5.55 | 0.71 | 0.91 | 0.91 | 1.06 | 1.07 | 0.96 | 0.98 | 0.86 | 0.99 | 0.97 | 0.90 | 1.00 | 1.15 | 1.16 | 0.89 |
| 5.65 | 0.73 | 0.86 | 0.92 | 1.07 | 1.04 | 0.91 | 0.97 | 0.95 | 1.00 | 0.95 | 0.92 | 0.99 | 0.97 | 1.27 | 0.87 |
| 5.75 | 0.66 | 0.79 | 0.95 | 1.15 | 1.10 | 0.83 | 0.97 | 0.93 | 1.06 | 0.94 | 0.92 | 0.98 | 1.01 | 1.18 | 0.78 |
| 5.85 | 0.73 | 0.81 | 0.93 | 1.18 | 1.04 | 0.83 | 0.97 | 0.99 | 1.04 | 0.94 | 0.97 | 0.97 | 1.02 | 1.22 | 0.83 |
| 5.95 | 0.86 | 0.79 | 0.93 | 1.11 | 1.12 | 0.74 | 0.95 | 1.03 | 1.07 | 0.95 | 0.96 | 0.99 | 1.16 | 1.17 | 0.88 |

At 660 K:

| r (Å) | H–H | H–N | H–O | H–Na | H–Hg | N–N | N–O | N–Na | N–Hg | O–O | O–Na | O–Hg | Na–Na | Na–Hg | Hg–Hg |
| --- | --- | --- | --- | --- | --- | --- | --- | --- | --- | --- | --- | --- | --- | --- | --- |
| 0.85 | 0 | 0 | 0.21 | 0 | 0 | 0 | 0 | 0 | 0 | 0 | 0 | 0 | 0 | 0 | 0 |
| 0.95 | 0 | 0 | 15.51 | 0 | 0 | 0 | 0 | 0 | 0 | 0 | 0 | 0 | 0 | 0 | 0 |
| 1.05 | 0 | 0 | 4.98 | 0 | 0 | 0 | 0 | 0 | 0 | 0 | 0 | 0 | 0 | 0 | 0 |
| 1.15 | 0 | 0 | 0.05 | 0 | 0 | 0 | 3.86 | 0 | 0 | 0 | 0 | 0 | 0 | 0 | 0 |
| 1.25 | 0 | 0 | 0 | 0 | 0 | 0 | 27.79 | 0 | 0 | 0 | 0 | 0 | 0 | 0 | 0 |
| 1.35 | 0 | 0 | 0 | 0 | 0 | 0 | 5.78 | 0 | 0 | 0 | 0 | 0 | 0 | 0 | 0 |
| 1.45 | 0 | 0 | 0.05 | 0 | 0 | 0 | 0.24 | 0 | 0 | 0 | 0 | 0 | 0 | 0 | 0 |
| 1.55 | 0 | 0 | 0.11 | 0 | 0 | 0 | 0.01 | 0 | 0 | 0 | 0 | 0 | 0 | 0 | 0 |
| 1.65 | 0 | 0 | 0.24 | 0 | 0 | 0 | 0 | 0 | 0 | 0 | 0 | 0 | 0 | 0 | 0 |
| 1.75 | 0 | 0 | 0.43 | 0 | 0 | 0 | 0 | 0 | 0 | 0 | 0 | 0 | 0 | 0 | 0 |
| 1.85 | 0 | 0 | 0.64 | 0 | 0 | 0 | 0 | 0 | 0 | 0 | 0 | 0.06 | 0 | 0 | 0 |
| 1.95 | 0.20 | 0.02 | 0.57 | 0 | 0 | 0 | 0 | 0 | 0 | 0 | 0.03 | 1.12 | 0 | 0 | 0 |
| 2.05 | 0 | 0.03 | 0.62 | 0 | 0 | 0 | 0 | 0 | 0 | 0.60 | 0.39 | 2.70 | 0 | 0 | 0 |
| 2.15 | 0 | 0.11 | 0.53 | 0.11 | 0.56 | 0 | 0 | 0 | 0 | 4.91 | 1.37 | 2.75 | 0 | 0 | 0 |
| 2.25 | 0 | 0.26 | 0.69 | 0.17 | 2.13 | 0 | 0 | 0 | 0 | 2.33 | 2.60 | 2.40 | 0 | 0 | 0 |
| 2.35 | 0.41 | 0.51 | 0.73 | 0.20 | 6.52 | 0 | 0 | 0 | 0 | 0.12 | 3.09 | 1.92 | 0 | 0 | 0 |
| 2.45 | 0.50 | 0.79 | 0.73 | 0.52 | 11.19 | 0 | 0.02 | 0.06 | 0.01 | 0.10 | 2.94 | 1.75 | 0 | 0 | 0 |
| 2.55 | 0.34 | 0.75 | 0.71 | 0.67 | 10.98 | 0 | 0.06 | 0.35 | 0.10 | 0.21 | 2.40 | 1.73 | 0 | 0 | 0 |
| 2.65 | 0.43 | 1.06 | 0.75 | 0.73 | 8.54 | 0 | 0.13 | 1.02 | 0.83 | 0.41 | 1.89 | 1.70 | 0 | 0 | 0 |
| 2.75 | 0.10 | 1.09 | 0.82 | 1.08 | 5.06 | 0 | 0.18 | 1.87 | 2.41 | 0.61 | 1.44 | 1.42 | 0 | 0 | 0 |
| 2.85 | 0.18 | 1.11 | 0.89 | 1.03 | 2.93 | 0.02 | 0.28 | 2.49 | 3.74 | 0.81 | 1.12 | 1.30 | 0.02 | 0.01 | 0 |
| 2.95 | 0.34 | 1.01 | 0.87 | 1.00 | 1.72 | 0.05 | 0.38 | 2.75 | 3.32 | 0.95 | 1.00 | 1.18 | 0.04 | 0.01 | 0 |
| 3.05 | 0.65 | 1.19 | 0.94 | 0.82 | 0.99 | 0.10 | 0.45 | 2.93 | 2.82 | 1.04 | 0.85 | 1.01 | 0.09 | 0.03 | 0 |
| 3.15 | 0.52 | 0.98 | 0.94 | 0.70 | 0.98 | 0.22 | 0.56 | 3.04 | 2.30 | 1.09 | 0.73 | 0.84 | 0.21 | 0.06 | 0 |
| 3.25 | 0.35 | 1.15 | 0.90 | 0.82 | 0.53 | 0.31 | 0.65 | 3.01 | 1.76 | 1.07 | 0.68 | 0.77 | 0.36 | 0.12 | 0.23 |
| 3.35 | 0.40 | 1.23 | 0.96 | 0.56 | 0.47 | 0.47 | 0.77 | 2.60 | 1.51 | 1.09 | 0.69 | 0.67 | 0.51 | 0.24 | 0.63 |
| 3.45 | 0.51 | 1.08 | 1.00 | 0.56 | 0.47 | 0.62 | 0.89 | 2.21 | 1.30 | 1.06 | 0.68 | 0.61 | 0.64 | 0.32 | 1.16 |
| 3.55 | 0.71 | 1.18 | 1.10 | 0.48 | 0.55 | 0.78 | 1.04 | 1.74 | 1.07 | 1.02 | 0.69 | 0.58 | 0.84 | 0.51 | 1.48 |
| 3.65 | 0.33 | 1.08 | 1.13 | 0.59 | 0.52 | 0.90 | 1.14 | 1.38 | 1.00 | 1.01 | 0.74 | 0.63 | 1.06 | 0.60 | 1.82 |
| 3.75 | 0.64 | 1.27 | 1.13 | 0.77 | 0.64 | 1.06 | 1.27 | 1.10 | 0.91 | 0.97 | 0.83 | 0.62 | 1.21 | 0.80 | 1.83 |
| 3.85 | 0.86 | 0.87 | 1.22 | 0.93 | 0.53 | 1.16 | 1.36 | 0.85 | 0.85 | 0.98 | 0.90 | 0.80 | 1.39 | 0.94 | 1.34 |
| 3.95 | 0.43 | 1.05 | 1.20 | 0.66 | 0.50 | 1.24 | 1.41 | 0.77 | 0.79 | 0.98 | 1.06 | 1.09 | 1.39 | 1.10 | 1.24 |
| 4.05 | 0.73 | 1.01 | 1.18 | 0.66 | 0.55 | 1.32 | 1.39 | 0.64 | 0.75 | 1.01 | 1.19 | 1.30 | 1.59 | 1.02 | 0.95 |
| 4.15 | 0.96 | 1.12 | 1.17 | 0.79 | 0.61 | 1.39 | 1.37 | 0.61 | 0.69 | 0.98 | 1.27 | 1.23 | 1.58 | 1.19 | 0.92 |
| 4.25 | 1.28 | 1.12 | 1.27 | 0.69 | 0.67 | 1.43 | 1.31 | 0.59 | 0.74 | 0.98 | 1.30 | 1.12 | 1.49 | 1.23 | 0.68 |
| 4.35 | 1.22 | 1.08 | 1.29 | 0.71 | 0.69 | 1.43 | 1.27 | 0.59 | 0.66 | 1.00 | 1.21 | 1.03 | 1.59 | 1.23 | 0.72 |
| 4.45 | 1.13 | 1.20 | 1.30 | 0.73 | 0.72 | 1.44 | 1.24 | 0.62 | 0.72 | 1.03 | 1.16 | 0.99 | 1.51 | 1.22 | 0.86 |
| 4.55 | 1.19 | 1.29 | 1.25 | 0.85 | 0.79 | 1.49 | 1.19 | 0.61 | 0.73 | 1.08 | 1.02 | 0.96 | 1.38 | 1.39 | 0.87 |
| 4.65 | 1.73 | 1.34 | 1.11 | 0.62 | 0.65 | 1.50 | 1.16 | 0.67 | 0.73 | 1.12 | 0.94 | 0.94 | 1.36 | 1.41 | 0.79 |
| 4.75 | 1.16 | 1.38 | 1.00 | 0.77 | 0.79 | 1.59 | 1.11 | 0.61 | 0.78 | 1.14 | 0.86 | 0.94 | 1.32 | 1.23 | 0.84 |
| 4.85 | 1.59 | 1.20 | 0.99 | 0.85 | 0.75 | 1.50 | 1.11 | 0.70 | 0.76 | 1.16 | 0.87 | 0.96 | 1.21 | 1.17 | 0.83 |
| 4.95 | 1.24 | 1.33 | 0.97 | 0.90 | 0.72 | 1.48 | 1.06 | 0.72 | 0.85 | 1.11 | 0.83 | 0.96 | 1.07 | 1.24 | 0.91 |
| 5.05 | 1.26 | 1.19 | 0.93 | 0.92 | 0.87 | 1.43 | 1.04 | 0.70 | 0.87 | 1.11 | 0.87 | 0.96 | 1.12 | 1.19 | 0.78 |
| 5.15 | 0.99 | 1.25 | 0.94 | 0.97 | 0.96 | 1.31 | 1.03 | 0.75 | 0.97 | 1.08 | 0.87 | 0.96 | 1.08 | 1.17 | 0.90 |
| 5.25 | 0.70 | 1.07 | 0.88 | 0.93 | 0.83 | 1.19 | 0.99 | 0.80 | 0.92 | 1.04 | 0.88 | 0.92 | 1.01 | 1.16 | 0.96 |
| 5.35 | 0.73 | 1.06 | 0.90 | 1.09 | 0.92 | 1.17 | 0.99 | 0.80 | 0.96 | 1.01 | 0.90 | 0.95 | 1.06 | 1.15 | 1.10 |
| 5.45 | 0.78 | 0.95 | 0.90 | 0.96 | 1.03 | 1.05 | 0.99 | 0.82 | 1.03 | 1.00 | 0.88 | 0.97 | 1.01 | 1.08 | 1.11 |
| 5.55 | 0.46 | 0.84 | 0.93 | 0.99 | 0.87 | 1.00 | 0.99 | 0.87 | 0.98 | 0.97 | 0.92 | 0.98 | 1.02 | 1.21 | 1.11 |
| 5.65 | 0.68 | 0.84 | 0.98 | 1.15 | 1.19 | 0.94 | 0.98 | 0.87 | 0.99 | 0.98 | 0.93 | 0.99 | 1.17 | 1.18 | 1.13 |
| 5.75 | 0.77 | 0.82 | 0.95 | 1.17 | 1.11 | 0.89 | 0.97 | 0.89 | 1.05 | 0.97 | 0.94 | 1.00 | 1.17 | 1.15 | 0.97 |
| 5.85 | 0.76 | 0.76 | 0.93 | 1.07 | 1.01 | 0.85 | 0.96 | 0.96 | 1.05 | 0.96 | 0.93 | 0.98 | 1.11 | 1.14 | 1.10 |
| 5.95 | 0.67 | 0.73 | 0.92 | 1.01 | 1.14 | 0.78 | 0.97 | 0.98 | 1.02 | 0.95 | 0.98 | 0.97 | 1.10 | 1.22 | 1.15 |

At 740 K:

| r (Å) | H–H | H–N | H–O | H–Na | H–Hg | N–N | N–O | N–Na | N–Hg | O–O | O–Na | O–Hg | Na–Na | Na–Hg | Hg–Hg |
| --- | --- | --- | --- | --- | --- | --- | --- | --- | --- | --- | --- | --- | --- | --- | --- |
| 0.85 | 0 | 0 | 0.53 | 0 | 0 | 0 | 0 | 0 | 0 | 0 | 0 | 0 | 0 | 0 | 0 |
| 0.95 | 0 | 0 | 14.88 | 0 | 0 | 0 | 0 | 0 | 0 | 0 | 0 | 0 | 0 | 0 | 0 |
| 1.05 | 0 | 0 | 5.82 | 0 | 0 | 0 | 0 | 0 | 0 | 0 | 0 | 0 | 0 | 0 | 0 |
| 1.15 | 0 | 0 | 0.10 | 0 | 0 | 0 | 4.39 | 0 | 0 | 0 | 0 | 0 | 0 | 0 | 0 |
| 1.25 | 0 | 0 | 0.01 | 0 | 0 | 0 | 27.46 | 0 | 0 | 0 | 0 | 0 | 0 | 0 | 0 |
| 1.35 | 0 | 0 | 0 | 0 | 0 | 0 | 6.46 | 0 | 0 | 0 | 0 | 0 | 0 | 0 | 0 |
| 1.45 | 0 | 0 | 0.09 | 0 | 0 | 0 | 0.38 | 0 | 0 | 0 | 0 | 0 | 0 | 0 | 0 |
| 1.55 | 0 | 0 | 0.21 | 0 | 0 | 0 | 0.01 | 0 | 0 | 0 | 0 | 0 | 0 | 0 | 0 |
| 1.65 | 0 | 0 | 0.31 | 0 | 0 | 0 | 0 | 0 | 0 | 0 | 0 | 0 | 0 | 0 | 0 |
| 1.75 | 0 | 0 | 0.39 | 0 | 0 | 0 | 0 | 0 | 0 | 0 | 0 | 0 | 0 | 0 | 0 |
| 1.85 | 0.23 | 0 | 0.48 | 0 | 0 | 0 | 0 | 0 | 0 | 0 | 0 | 0.08 | 0 | 0 | 0 |
| 1.95 | 0.39 | 0 | 0.55 | 0 | 0 | 0 | 0 | 0 | 0 | 0 | 0.04 | 1.14 | 0 | 0 | 0 |
| 2.05 | 0.73 | 0.06 | 0.57 | 0.03 | 0.09 | 0 | 0 | 0 | 0 | 0.66 | 0.47 | 2.72 | 0 | 0 | 0 |
| 2.15 | 0 | 0.21 | 0.63 | 0.03 | 0.53 | 0 | 0 | 0 | 0 | 4.81 | 1.45 | 2.89 | 0 | 0 | 0 |
| 2.25 | 0 | 0.34 | 0.57 | 0.08 | 2.42 | 0 | 0 | 0.01 | 0 | 2.53 | 2.57 | 2.45 | 0 | 0 | 0 |
| 2.35 | 0.28 | 0.44 | 0.62 | 0.21 | 6.31 | 0 | 0 | 0 | 0 | 0.17 | 3.05 | 2.01 | 0 | 0 | 0 |
| 2.45 | 0.39 | 0.64 | 0.66 | 0.57 | 10.87 | 0 | 0.03 | 0.09 | 0 | 0.10 | 2.86 | 1.83 | 0 | 0 | 0 |
| 2.55 | 0.36 | 0.91 | 0.83 | 0.47 | 12.14 | 0 | 0.06 | 0.44 | 0.06 | 0.23 | 2.38 | 1.73 | 0 | 0 | 0 |
| 2.65 | 0.88 | 0.95 | 0.77 | 0.64 | 8.59 | 0 | 0.11 | 1.16 | 0.85 | 0.41 | 1.81 | 1.64 | 0 | 0 | 0 |
| 2.75 | 0.21 | 0.81 | 0.86 | 0.64 | 5.96 | 0.01 | 0.21 | 1.84 | 2.73 | 0.61 | 1.45 | 1.52 | 0 | 0 | 0 |
| 2.85 | 0.38 | 1.06 | 0.80 | 0.90 | 3.38 | 0.02 | 0.28 | 2.45 | 3.63 | 0.78 | 1.15 | 1.33 | 0 | 0 | 0 |
| 2.95 | 0.70 | 1.07 | 0.71 | 0.80 | 1.68 | 0.07 | 0.37 | 2.90 | 3.54 | 0.92 | 1.00 | 1.17 | 0.02 | 0.02 | 0 |
| 3.05 | 0.67 | 1.09 | 0.86 | 0.65 | 1.16 | 0.09 | 0.43 | 2.94 | 2.85 | 1.00 | 0.82 | 0.98 | 0.07 | 0.01 | 0 |
| 3.15 | 0.38 | 1.02 | 0.89 | 0.59 | 0.78 | 0.21 | 0.54 | 3.06 | 2.19 | 1.04 | 0.80 | 0.87 | 0.15 | 0.02 | 0.14 |
| 3.25 | 0.36 | 1.13 | 0.95 | 0.75 | 0.55 | 0.30 | 0.65 | 2.85 | 1.65 | 1.04 | 0.77 | 0.71 | 0.25 | 0.11 | 0.36 |
| 3.35 | 0.41 | 0.99 | 1.00 | 0.74 | 0.48 | 0.40 | 0.76 | 2.54 | 1.35 | 1.06 | 0.71 | 0.68 | 0.37 | 0.22 | 0.87 |
| 3.45 | 0.90 | 1.08 | 1.04 | 0.71 | 0.57 | 0.65 | 0.90 | 2.26 | 1.25 | 1.04 | 0.67 | 0.58 | 0.61 | 0.32 | 1.30 |
| 3.55 | 0.37 | 1.04 | 1.11 | 0.70 | 0.61 | 0.73 | 0.99 | 1.75 | 1.22 | 1.00 | 0.68 | 0.56 | 0.77 | 0.45 | 1.81 |
| 3.65 | 0.69 | 1.02 | 1.13 | 0.58 | 0.55 | 0.87 | 1.12 | 1.33 | 1.05 | 0.99 | 0.73 | 0.60 | 1.05 | 0.52 | 1.63 |
| 3.75 | 0.60 | 1.15 | 1.19 | 0.67 | 0.44 | 1.13 | 1.25 | 1.05 | 0.88 | 0.98 | 0.82 | 0.66 | 1.10 | 0.78 | 2.15 |
| 3.85 | 0.68 | 1.22 | 1.21 | 0.77 | 0.52 | 1.17 | 1.29 | 0.91 | 0.81 | 0.96 | 0.96 | 0.85 | 1.08 | 0.87 | 1.65 |
| 3.95 | 0.84 | 0.93 | 1.19 | 0.61 | 0.42 | 1.21 | 1.35 | 0.74 | 0.78 | 1.00 | 1.07 | 1.11 | 1.48 | 1.07 | 1.39 |
| 4.05 | 1.17 | 1.03 | 1.20 | 0.70 | 0.47 | 1.25 | 1.38 | 0.71 | 0.72 | 0.99 | 1.22 | 1.19 | 1.36 | 1.07 | 1.08 |
| 4.15 | 0.94 | 1.20 | 1.27 | 0.70 | 0.66 | 1.28 | 1.36 | 0.61 | 0.61 | 1.01 | 1.26 | 1.19 | 1.26 | 1.21 | 0.85 |
| 4.25 | 0.60 | 1.26 | 1.23 | 0.65 | 0.64 | 1.39 | 1.32 | 0.61 | 0.72 | 1.00 | 1.22 | 1.05 | 1.53 | 1.15 | 0.64 |
| 4.35 | 1.14 | 1.23 | 1.34 | 0.83 | 0.62 | 1.38 | 1.26 | 0.56 | 0.69 | 1.02 | 1.19 | 1.03 | 1.39 | 1.25 | 0.70 |
| 4.45 | 1.05 | 1.18 | 1.27 | 0.81 | 0.75 | 1.48 | 1.23 | 0.59 | 0.75 | 1.04 | 1.13 | 1.00 | 1.52 | 1.26 | 0.77 |
| 4.55 | 1.30 | 1.37 | 1.20 | 0.85 | 0.62 | 1.41 | 1.22 | 0.62 | 0.72 | 1.07 | 0.99 | 0.98 | 1.40 | 1.30 | 0.66 |
| 4.65 | 1.78 | 1.35 | 1.16 | 0.89 | 0.71 | 1.50 | 1.16 | 0.60 | 0.72 | 1.12 | 0.95 | 0.94 | 1.31 | 1.28 | 0.86 |
| 4.75 | 2.01 | 1.24 | 1.01 | 0.85 | 0.88 | 1.46 | 1.14 | 0.66 | 0.81 | 1.12 | 0.90 | 0.93 | 1.26 | 1.32 | 0.75 |
| 4.85 | 1.70 | 1.28 | 1.05 | 0.84 | 0.88 | 1.45 | 1.11 | 0.68 | 0.81 | 1.11 | 0.84 | 0.95 | 1.33 | 1.26 | 0.86 |
| 4.95 | 1.60 | 1.31 | 1.01 | 0.91 | 0.88 | 1.49 | 1.08 | 0.71 | 0.81 | 1.14 | 0.82 | 0.95 | 1.27 | 1.27 | 1.06 |
| 5.05 | 1.39 | 1.31 | 0.91 | 0.90 | 0.84 | 1.45 | 1.07 | 0.75 | 0.88 | 1.11 | 0.85 | 0.93 | 1.16 | 1.16 | 0.84 |
| 5.15 | 1.42 | 1.18 | 0.90 | 0.93 | 0.82 | 1.37 | 1.05 | 0.74 | 0.88 | 1.07 | 0.87 | 0.96 | 1.19 | 1.34 | 0.85 |
| 5.25 | 1.09 | 1.16 | 0.92 | 0.82 | 0.83 | 1.30 | 1.01 | 0.79 | 0.92 | 1.07 | 0.89 | 0.99 | 1.07 | 1.23 | 0.81 |
| 5.35 | 0.78 | 1.12 | 0.93 | 1.05 | 0.90 | 1.18 | 0.99 | 0.82 | 0.98 | 1.01 | 0.91 | 0.99 | 1.12 | 1.08 | 0.86 |
| 5.45 | 1.01 | 0.99 | 0.92 | 0.93 | 0.97 | 1.08 | 0.98 | 0.87 | 1.00 | 1.01 | 0.89 | 0.98 | 1.04 | 1.20 | 0.87 |
| 5.55 | 0.42 | 0.84 | 0.95 | 0.97 | 1.13 | 1.04 | 0.98 | 0.88 | 0.98 | 0.97 | 0.90 | 0.96 | 1.08 | 1.18 | 0.84 |
| 5.65 | 0.80 | 0.78 | 0.91 | 0.99 | 1.19 | 0.97 | 0.97 | 0.91 | 1.02 | 0.98 | 0.93 | 0.98 | 1.04 | 1.21 | 0.87 |
| 5.75 | 0.79 | 0.84 | 0.94 | 1.12 | 1.09 | 0.92 | 0.98 | 0.96 | 1.09 | 0.97 | 0.93 | 0.98 | 1.11 | 1.20 | 1.11 |
| 5.85 | 0.83 | 0.82 | 0.92 | 1.12 | 1.30 | 0.88 | 0.95 | 0.92 | 1.02 | 0.96 | 0.96 | 0.99 | 0.99 | 1.27 | 0.91 |
| 5.95 | 0.61 | 0.77 | 1.02 | 1.08 | 1.05 | 0.82 | 0.95 | 1.00 | 1.08 | 0.96 | 0.98 | 1.01 | 1.07 | 1.20 | 0.86 |

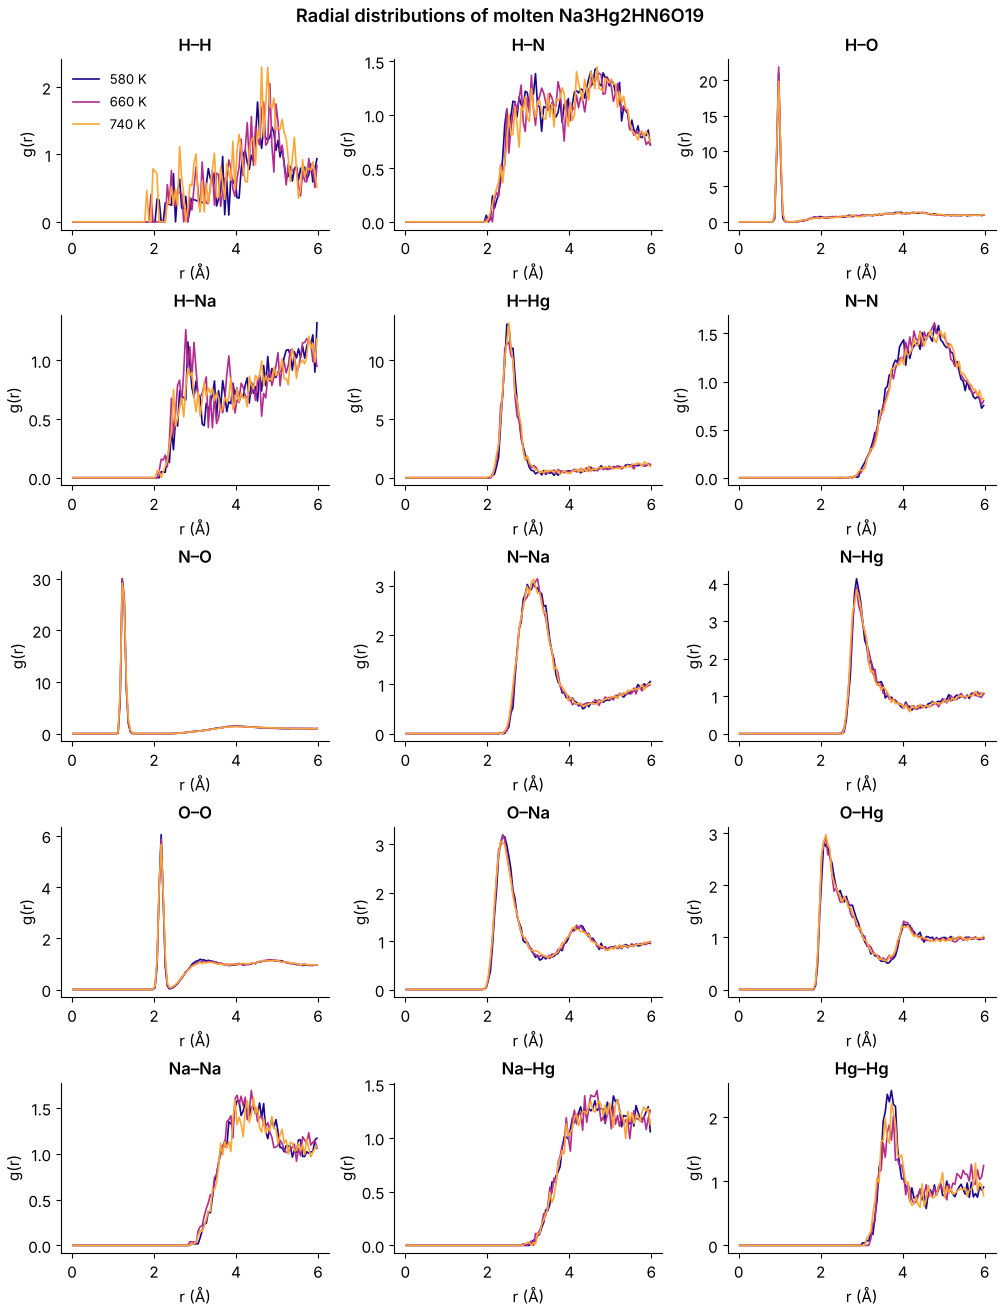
The radial distribution of each pair of elements in molten Na3Hg2HN6O19, at 580, 660 and 740 K.

The number of neighbours is the integral of 4πr²ρ g(r) out to the minimum after the first peak, on the finer steps. A peak under 0.8 doesn't count, and a pair is left out unless g(r), smoothed, then falls to under 1 and under 0.6 of the peak within the range gathered.

| T (K) | Pair | Peak (Å) | Height | Minimum (Å) | Of the second round the first | Of the first round the second |
| --- | --- | --- | --- | --- | --- | --- |
| 580 | H–H | 4.53 | 1.8 | 5.75 | 1.29 | 1.29 |
| 660 | H–H | 4.67 | 1.8 | 5.60 | 1.26 | 1.26 |
| 580 | H–O | 0.98 | 21.0 | 1.35 | 1.00 | 0.05 |
| 660 | H–O | 0.98 | 21.9 | 1.30 | 1.00 | 0.05 |
| 740 | H–O | 0.98 | 19.8 | 1.30 | 1.00 | 0.05 |
| 580 | H–Na | 2.83 | 1.2 | 3.25 | 0.38 | 0.13 |
| 660 | H–Na | 2.78 | 1.3 | 3.55 | 0.63 | 0.21 |
| 580 | H–Hg | 2.48 | 13.1 | 3.70 | 2.05 | 1.02 |
| 660 | H–Hg | 2.53 | 11.5 | 3.40 | 1.88 | 0.94 |
| 740 | H–Hg | 2.53 | 13.2 | 4.00 | 2.13 | 1.07 |
| 580 | N–O | 1.23 | 30.0 | 1.70 | 3.00 | 0.95 |
| 660 | N–O | 1.23 | 29.9 | 1.70 | 3.00 | 0.95 |
| 740 | N–O | 1.23 | 29.1 | 1.75 | 3.00 | 0.95 |
| 580 | N–Na | 3.12 | 3.0 | 4.40 | 2.74 | 5.49 |
| 660 | N–Na | 3.23 | 3.1 | 4.30 | 2.59 | 5.18 |
| 740 | N–Na | 3.12 | 3.1 | 4.40 | 2.61 | 5.22 |
| 580 | N–Hg | 2.88 | 4.1 | 4.25 | 1.51 | 4.54 |
| 660 | N–Hg | 2.88 | 3.9 | 4.40 | 1.59 | 4.76 |
| 740 | N–Hg | 2.88 | 3.8 | 4.20 | 1.40 | 4.20 |
| 580 | O–O | 2.18 | 6.0 | 2.45 | 1.91 | 1.91 |
| 660 | O–O | 2.18 | 5.9 | 2.45 | 1.91 | 1.91 |
| 740 | O–O | 2.18 | 5.7 | 2.45 | 1.91 | 1.91 |
| 580 | O–Na | 2.38 | 3.2 | 3.35 | 1.14 | 7.21 |
| 660 | O–Na | 2.38 | 3.2 | 3.50 | 1.21 | 7.66 |
| 740 | O–Na | 2.33 | 3.1 | 3.50 | 1.18 | 7.50 |
| 580 | O–Hg | 2.08 | 2.8 | 3.65 | 0.92 | 8.72 |
| 660 | O–Hg | 2.12 | 2.9 | 3.60 | 0.87 | 8.30 |
| 740 | O–Hg | 2.12 | 3.0 | 3.55 | 0.84 | 7.96 |
| 580 | Hg–Hg | 3.73 | 2.4 | 4.60 | 1.35 | 1.35 |
| 660 | Hg–Hg | 3.78 | 2.0 | 4.30 | 0.93 | 0.93 |
| 740 | Hg–Hg | 3.73 | 2.2 | 4.30 | 1.01 | 1.01 |

## Diffusion

The mean squared displacement of H, in Å²:

| Time (ps) | 580 K | 660 K | 740 K |
| --- | --- | --- | --- |
| 0.1 | 0.47 | 0.64 | 0.74 |
| 0.2 | 0.71 | 0.95 | 1.15 |
| 0.3 | 0.93 | 1.23 | 1.51 |
| 0.5 | 1.32 | 1.81 | 2.23 |
| 0.7 | 1.67 | 2.33 | 2.86 |
| 1.1 | 2.14 | 3.16 | 3.69 |
| 1.7 | 2.62 | 4.15 | 4.76 |
| 2.5 | 3.36 | 5.20 | 6.02 |
| 3.8 | 4.21 | 6.70 | 7.62 |
| 5.0 | 4.97 | 7.78 | 8.91 |
| 6.2 | 5.68 | 8.80 | 10.09 |
| 7.5 | 6.50 | 10.32 | 12.22 |
| 8.8 | 6.90 | 11.73 | 13.29 |
| 10.0 | 7.40 | 13.46 | 15.00 |

The mean squared displacement of N, in Å²:

| Time (ps) | 580 K | 660 K | 740 K |
| --- | --- | --- | --- |
| 0.1 | 0.16 | 0.19 | 0.21 |
| 0.2 | 0.36 | 0.43 | 0.49 |
| 0.3 | 0.52 | 0.64 | 0.74 |
| 0.5 | 0.76 | 0.98 | 1.15 |
| 0.7 | 0.96 | 1.27 | 1.51 |
| 1.1 | 1.27 | 1.75 | 2.11 |
| 1.7 | 1.66 | 2.42 | 2.89 |
| 2.5 | 2.15 | 3.19 | 3.89 |
| 3.8 | 2.82 | 4.38 | 5.30 |
| 5.0 | 3.36 | 5.37 | 6.61 |
| 6.2 | 3.86 | 6.40 | 7.74 |
| 7.5 | 4.36 | 7.53 | 9.17 |
| 8.8 | 4.98 | 8.72 | 10.45 |
| 10.0 | 5.31 | 10.11 | 11.71 |

The mean squared displacement of O, in Å²:

| Time (ps) | 580 K | 660 K | 740 K |
| --- | --- | --- | --- |
| 0.1 | 0.33 | 0.38 | 0.43 |
| 0.2 | 0.65 | 0.79 | 0.90 |
| 0.3 | 0.87 | 1.09 | 1.27 |
| 0.5 | 1.23 | 1.59 | 1.87 |
| 0.7 | 1.52 | 2.01 | 2.40 |
| 1.1 | 1.99 | 2.71 | 3.27 |
| 1.7 | 2.56 | 3.64 | 4.35 |
| 2.5 | 3.28 | 4.70 | 5.66 |
| 3.8 | 4.24 | 6.26 | 7.41 |
| 5.0 | 4.96 | 7.51 | 8.92 |
| 6.2 | 5.65 | 8.74 | 10.20 |
| 7.5 | 6.29 | 10.01 | 11.76 |
| 8.8 | 7.03 | 11.36 | 13.14 |
| 10.0 | 7.42 | 12.80 | 14.49 |

The mean squared displacement of Na, in Å²:

| Time (ps) | 580 K | 660 K | 740 K |
| --- | --- | --- | --- |
| 0.1 | 0.34 | 0.39 | 0.44 |
| 0.2 | 0.62 | 0.76 | 0.87 |
| 0.3 | 0.85 | 1.06 | 1.24 |
| 0.5 | 1.22 | 1.57 | 1.86 |
| 0.7 | 1.53 | 2.02 | 2.38 |
| 1.1 | 2.04 | 2.84 | 3.29 |
| 1.7 | 2.72 | 3.93 | 4.59 |
| 2.5 | 3.64 | 5.18 | 6.32 |
| 3.8 | 5.13 | 7.06 | 8.98 |
| 5.0 | 6.40 | 8.76 | 11.39 |
| 6.2 | 7.51 | 10.46 | 13.59 |
| 7.5 | 8.78 | 12.21 | 16.51 |
| 8.8 | 9.81 | 14.21 | 18.79 |
| 10.0 | 10.60 | 15.75 | 20.92 |

The mean squared displacement of Hg, in Å²:

| Time (ps) | 580 K | 660 K | 740 K |
| --- | --- | --- | --- |
| 0.1 | 0.06 | 0.07 | 0.08 |
| 0.2 | 0.19 | 0.22 | 0.25 |
| 0.3 | 0.35 | 0.41 | 0.47 |
| 0.5 | 0.66 | 0.79 | 0.93 |
| 0.7 | 0.90 | 1.13 | 1.32 |
| 1.1 | 1.20 | 1.66 | 1.91 |
| 1.7 | 1.54 | 2.30 | 2.63 |
| 2.5 | 1.98 | 3.06 | 3.49 |
| 3.8 | 2.55 | 4.16 | 4.65 |
| 5.0 | 3.06 | 5.12 | 5.61 |
| 6.2 | 3.56 | 6.07 | 6.62 |
| 7.5 | 4.10 | 6.99 | 7.63 |
| 8.8 | 4.72 | 8.09 | 8.55 |
| 10.0 | 4.87 | 8.77 | 9.34 |

D is a sixth of the slope between a tenth and four tenths of the run, with an error from resampling the atoms. The table has it in 10⁻⁵ cm²/s, which is a tenth of an Å²/ps.

| Element | 580 K | 660 K | 740 K |
| --- | --- | --- | --- |
| H | 0.91 ± 0.17 | 1.78 ± 0.31 | 1.98 ± 0.23 |
| N | 0.71 ± 0.06 | 1.50 ± 0.10 | 1.73 ± 0.12 |
| O | 0.92 ± 0.04 | 1.76 ± 0.07 | 1.94 ± 0.08 |
| Na | 1.55 ± 0.17 | 2.36 ± 0.27 | 3.26 ± 0.31 |
| Hg | 0.67 ± 0.08 | 1.28 ± 0.13 | 1.30 ± 0.16 |

## Ionic conductivity

If the ions moved independently with their nominal charges, σ would be Σ N q² D / (V kT), which is 16.02 S/cm when q is in e, D in Å²/ps, V in Å³ and kT in eV. At 580 K that is 16.02 × (16 × 1² × 0.0905 + 96 × 5² × 0.0706 + 304 × 2² × 0.0920 + 48 × 1² × 0.1553 + 32 × 2² × 0.0668)/(7384 × 0.0500) = 12.97 S/cm. Ions that are bound in a complex move together and carry less. So the second value uses the growth of the squared total dipole, Σ q r, between 1 and 3 ps, in the place of 6 t Σ N q² D. Its error is from five blocks.

| T (K) | Independent (S/cm) | Dipole's growth over 6 t V (e²/Å ps) | Together (S/cm) |
| --- | --- | --- | --- |
| 580 | 12.97 ± 0.63 | 3.01e-3 ± 4.10e-4 | 0.96 ± 0.13 |
| 660 | 22.54 ± 0.97 | 2.98e-3 ± 9.70e-4 | 0.84 ± 0.27 |
| 740 | 22.15 ± 0.97 | 3.50e-3 ± 1.09e-3 | 0.88 ± 0.27 |

## Viscosity

The viscosity is V/kT times the integral of a shear stress's correlation with itself. Five independent shear stresses were followed, each in two halves of the run, and the error is the standard error of those ten. The table has the integral in mPa s against its upper limit.

| Limit (ps) | 580 K | 660 K | 740 K |
| --- | --- | --- | --- |
| 0.2 | 0.88 ± 0.09 | 0.78 ± 0.06 | 0.75 ± 0.06 |
| 0.4 | 1.00 ± 0.14 | 0.88 ± 0.13 | 0.80 ± 0.11 |
| 0.6 | 1.30 ± 0.19 | 1.09 ± 0.19 | 1.01 ± 0.15 |
| 0.8 | 1.54 ± 0.22 | 1.26 ± 0.25 | 1.13 ± 0.16 |
| 1.0 | 1.67 ± 0.26 | 1.42 ± 0.29 | 1.17 ± 0.20 |
| 1.2 | 1.82 ± 0.27 | 1.56 ± 0.31 | 1.19 ± 0.22 |
| 1.4 | 1.93 ± 0.28 | 1.66 ± 0.32 | 1.19 ± 0.26 |
| 1.6 | 1.97 ± 0.32 | 1.67 ± 0.36 | 1.22 ± 0.28 |
| 1.8 | 2.03 ± 0.37 | 1.76 ± 0.37 | 1.24 ± 0.30 |
| 2.0 | 2.13 ± 0.41 | 1.86 ± 0.38 | 1.28 ± 0.31 |
| 2.2 | 2.18 ± 0.45 | 1.93 ± 0.42 | 1.27 ± 0.32 |
| 2.4 | 2.23 ± 0.48 | 1.95 ± 0.47 | 1.22 ± 0.32 |
| 2.6 | 2.24 ± 0.51 | 1.93 ± 0.53 | 1.22 ± 0.32 |
| 2.8 | 2.25 ± 0.52 | 1.97 ± 0.56 | 1.26 ± 0.34 |
| 3.0 | 2.30 ± 0.53 | 1.97 ± 0.58 | 1.15 ± 0.35 |
| 3.2 | 2.33 ± 0.52 | 2.00 ± 0.59 | 1.14 ± 0.36 |
| 3.4 | 2.36 ± 0.52 | 2.08 ± 0.60 | 1.20 ± 0.38 |
| 3.6 | 2.42 ± 0.51 | 2.13 ± 0.59 | 1.20 ± 0.40 |
| 3.8 | 2.50 ± 0.52 | 2.05 ± 0.60 | 1.21 ± 0.43 |
| 4.0 | 2.62 ± 0.53 | 2.07 ± 0.63 | 1.22 ± 0.47 |

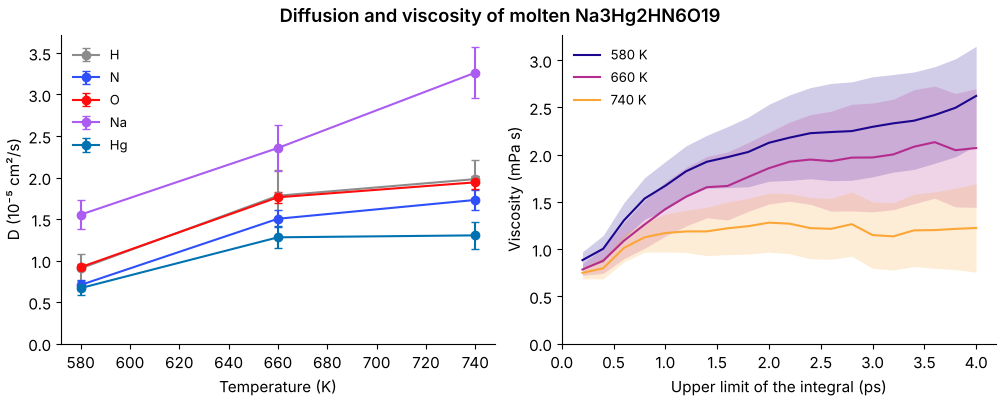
Each element's diffusion coefficient in molten Na3Hg2HN6O19 against temperature (left), and the Green–Kubo integral of its shear stress with its standard error (right). Its noise grows with the limit, so a viscosity is read from the first stretch that rises by under 15%, if there is one, and leaves out any later drift.

Noise grows with the limit, so the value taken is the mean over the first stretch, from 0.6, 1, 1.4 or 2 ps to twice that, in which the integral rises by under 15%. Half that stretch's change is added to its error in quadrature. Failing such a stretch the last is used, and gives only a lower limit if the rise is larger than the error. At 580 K it is 2.32 ± 0.56 mPa s, from 2 to 4 ps. At 660 K it is 1.99 ± 0.55 mPa s, from 2 to 4 ps. At 740 K it is 1.22 ± 0.27 mPa s, from 1 to 2 ps.
